# Raman spectrum: Zn4HI7, polymorph S24

The nominal charges in Zn4HI7 are Zn +2, H -1 and I -1.

## The Raman tensors

A vibration scatters light if it changes the polarisability. The modes are from r²SCAN+rVV10. Each allowed mode was frozen in, by 0.03 Å for the atom that moves most and in both senses, and ε∞ was calculated for both in r²SCAN, in our DFT code, on a mesh of 3×3×2 k-points. The slope of the polarisability is V/4π times that of ε∞, and was averaged over the symmetry. This took the place of third-order perturbation theory, which wasn't run for this cell.

Our DFT code returned these values of ε∞, as xx, yy, zz, yz, xz and xy, with the normal coordinate Q in Å √amu:

| cm⁻¹ | Symmetry | Q | At +Q | At −Q |
| --- | --- | --- | --- | --- |
| 20.4 | Bg | 0.6413 | 3.884348 4.024146 3.719705 0.000206 -0.063819 -0.000482 | 3.884348 4.024146 3.719705 -0.000206 -0.063819 0.000482 |
| 22.3 | Ag | 1.1960 | 3.884117 4.024267 3.720283 0.000000 -0.062155 0.000000 | 3.884639 4.023994 3.719201 0.000000 -0.065658 0.000000 |
| 23.3 | Bg | 0.9764 | 3.884368 4.024231 3.719625 -0.003608 -0.063829 0.000497 | 3.884368 4.024231 3.719625 0.003608 -0.063829 -0.000497 |
| 30.7 | Ag | 1.1223 | 3.882115 4.023181 3.723873 0.000000 -0.062331 0.000000 | 3.886980 4.025635 3.715844 0.000000 -0.065399 0.000000 |
| 32.8 | Bg | 1.0064 | 3.884404 4.024303 3.719864 -0.002389 -0.063760 0.001593 | 3.884404 4.024303 3.719864 0.002389 -0.063760 -0.001593 |
| 35.6 | Bg | 1.0657 | 3.884797 4.024502 3.719942 -0.004383 -0.064028 0.005093 | 3.884797 4.024503 3.719942 0.004384 -0.064028 -0.005093 |
| 36.2 | Ag | 0.9163 | 3.891638 4.026371 3.717190 0.000000 -0.065546 0.000000 | 3.877826 4.022245 3.722992 0.000000 -0.062492 0.000000 |
| 42.2 | Bg | 0.8808 | 3.884725 4.024361 3.720001 0.000477 -0.063981 -0.002070 | 3.884725 4.024361 3.720001 -0.000477 -0.063981 0.002070 |
| 43.7 | Ag | 1.0214 | 3.897111 4.018367 3.720568 0.000000 -0.067801 0.000000 | 3.872768 4.030650 3.719333 0.000000 -0.060134 0.000000 |
| 50.8 | Bg | 1.1415 | 3.885023 4.024934 3.720155 -0.003996 -0.063850 -0.008169 | 3.885023 4.024934 3.720155 0.003996 -0.063850 0.008170 |
| 51.5 | Ag | 0.9969 | 3.884995 4.025277 3.733345 0.000000 -0.072653 0.000000 | 3.884773 4.023657 3.706462 0.000000 -0.055385 0.000000 |
| 54.7 | Bg | 1.1564 | 3.884773 4.024976 3.720502 0.015445 -0.063926 -0.001088 | 3.884773 4.024976 3.720502 -0.015445 -0.063926 0.001088 |
| 55.3 | Ag | 1.1992 | 3.890320 4.019586 3.721300 0.000000 -0.063154 0.000000 | 3.880156 4.031190 3.719451 0.000000 -0.064434 0.000000 |
| 64.4 | Ag | 1.1512 | 3.882573 4.020296 3.745278 0.000000 -0.038486 0.000000 | 3.887999 4.029726 3.696446 0.000000 -0.088555 0.000000 |
| 64.6 | Bg | 1.0430 | 3.885326 4.025037 3.720442 0.011632 -0.064124 -0.002190 | 3.885326 4.025037 3.720442 -0.011632 -0.064124 0.002190 |
| 65.3 | Bg | 0.8355 | 3.884899 4.024733 3.720191 0.002567 -0.063775 -0.001838 | 3.884899 4.024733 3.720191 -0.002567 -0.063775 0.001838 |
| 73.2 | Bg | 1.2139 | 3.885605 4.025441 3.720871 0.001849 -0.063716 0.010781 | 3.885605 4.025441 3.720871 -0.001849 -0.063716 -0.010781 |
| 77.3 | Ag | 0.8351 | 3.876475 4.023215 3.711174 0.000000 -0.057514 0.000000 | 3.893644 4.026135 3.729050 0.000000 -0.070576 0.000000 |
| 89.0 | Ag | 0.4795 | 3.874231 4.015279 3.711118 0.000000 -0.061539 0.000000 | 3.894992 4.033585 3.728532 0.000000 -0.066062 0.000000 |
| 131.7 | Bg | 0.9095 | 3.885651 4.025545 3.720252 0.002973 -0.064153 -0.012236 | 3.885651 4.025545 3.720252 -0.002973 -0.064153 0.012236 |
| 131.8 | Ag | 0.9098 | 3.915965 4.054326 3.754047 0.000000 -0.054569 0.000000 | 3.855969 3.997694 3.687884 0.000000 -0.072226 0.000000 |
| 142.7 | Bg | 0.7960 | 3.884770 4.024818 3.719863 -0.000658 -0.063708 0.001337 | 3.884770 4.024818 3.719863 0.000658 -0.063708 -0.001337 |
| 156.4 | Ag | 0.7478 | 3.884031 4.022480 3.718773 0.000000 -0.065158 0.000000 | 3.884406 4.024861 3.719528 0.000000 -0.062393 0.000000 |
| 156.6 | Bg | 0.6929 | 3.884210 4.023813 3.719277 0.000632 -0.063737 -0.001066 | 3.884210 4.023813 3.719277 -0.000632 -0.063737 0.001066 |
| 163.9 | Ag | 0.7181 | 3.876774 4.018925 3.713701 0.000000 -0.062302 0.000000 | 3.891076 4.028925 3.725225 0.000000 -0.065486 0.000000 |
| 169.0 | Bg | 0.7753 | 3.884031 4.023756 3.719394 -0.001771 -0.063641 0.000748 | 3.884031 4.023756 3.719394 0.001771 -0.063641 -0.000748 |
| 170.1 | Ag | 0.3334 | 3.876286 4.018703 3.712864 0.000000 -0.063825 0.000000 | 3.892851 4.029852 3.726783 0.000000 -0.063757 0.000000 |
| 176.3 | Bg | 0.7281 | 3.884758 4.024606 3.719830 0.000221 -0.063790 -0.003061 | 3.884758 4.024606 3.719830 -0.000221 -0.063790 0.003061 |
| 180.5 | Ag | 0.6773 | 3.882802 4.028533 3.725322 0.000000 -0.061464 0.000000 | 3.886993 4.020493 3.714220 0.000000 -0.066215 0.000000 |
| 186.9 | Bg | 0.7813 | 3.884684 4.024687 3.720133 -0.000485 -0.063816 -0.001446 | 3.884684 4.024687 3.720133 0.000485 -0.063816 0.001446 |
| 191.3 | Ag | 0.6748 | 3.894123 4.021537 3.720998 0.000000 -0.058276 0.000000 | 3.875134 4.027835 3.719055 0.000000 -0.069360 0.000000 |
| 195.8 | Bg | 0.6391 | 3.884782 4.024576 3.720492 0.000084 -0.063840 0.006242 | 3.884782 4.024576 3.720492 -0.000084 -0.063840 -0.006242 |
| 196.3 | Ag | 0.5963 | 3.886763 4.021068 3.729533 0.000000 -0.063211 0.000000 | 3.882566 4.027835 3.710623 0.000000 -0.064678 0.000000 |
| 467.2 | Bg | 0.0428 | 3.884373 4.024153 3.719659 -0.000251 -0.063832 0.000132 | 3.884373 4.024153 3.719659 0.000251 -0.063832 -0.000132 |
| 812.9 | Ag | 0.0433 | 3.882445 4.022947 3.718061 0.000000 -0.064632 0.000000 | 3.886308 4.025416 3.721255 0.000000 -0.063005 0.000000 |
| 1756.2 | Bg | 0.0427 | 3.884460 4.024238 3.719744 -0.001829 -0.063775 -0.001931 | 3.884460 4.024238 3.719744 0.001829 -0.063775 0.001931 |

The mean of a mode's two senses misses the relaxed cell's ε∞ by up to 0.022, mostly because these runs sample the k-points differently. What the two senses share cancels in their difference.

So the Raman tensors, in Å²/√amu, are as follows, with one for each partner of a degenerate mode.

| cm⁻¹ | Symmetry | xx | yy | zz | yz | xz | xy |
| --- | --- | --- | --- | --- | --- | --- | --- |
| 20.4 | Bg | 0.000 | 0.000 | 0.000 | 0.022 | 0.000 | -0.051 |
| 22.3 | Ag | -0.015 | 0.008 | 0.031 | 0.000 | 0.100 | 0.000 |
| 23.3 | Bg | 0.000 | 0.000 | 0.000 | -0.251 | 0.000 | 0.035 |
| 30.7 | Ag | -0.147 | -0.074 | 0.243 | 0.000 | 0.093 | 0.000 |
| 32.8 | Bg | 0.000 | 0.000 | 0.000 | -0.161 | 0.000 | 0.108 |
| 35.6 | Bg | 0.000 | 0.000 | 0.000 | -0.280 | 0.000 | 0.325 |
| 36.2 | Ag | 0.513 | 0.153 | -0.215 | 0.000 | -0.113 | 0.000 |
| 42.2 | Bg | 0.000 | 0.000 | 0.000 | 0.037 | 0.000 | -0.160 |
| 43.7 | Ag | 0.810 | -0.409 | 0.041 | 0.000 | -0.255 | 0.000 |
| 50.8 | Bg | 0.000 | 0.000 | 0.000 | -0.238 | 0.000 | -0.487 |
| 51.5 | Ag | 0.008 | 0.055 | 0.917 | 0.000 | -0.589 | 0.000 |
| 54.7 | Bg | 0.000 | 0.000 | 0.000 | 0.908 | 0.000 | -0.064 |
| 55.3 | Ag | 0.288 | -0.329 | 0.052 | 0.000 | 0.036 | 0.000 |
| 64.4 | Ag | -0.160 | -0.279 | 1.442 | 0.000 | 1.479 | 0.000 |
| 64.6 | Bg | 0.000 | 0.000 | 0.000 | 0.758 | 0.000 | -0.143 |
| 65.3 | Bg | 0.000 | 0.000 | 0.000 | 0.209 | 0.000 | -0.150 |
| 73.2 | Bg | 0.000 | 0.000 | 0.000 | 0.104 | 0.000 | 0.604 |
| 77.3 | Ag | -0.699 | -0.119 | -0.728 | 0.000 | 0.532 | 0.000 |
| 89.0 | Ag | -1.472 | -1.298 | -1.235 | 0.000 | 0.321 | 0.000 |
| 131.7 | Bg | 0.000 | 0.000 | 0.000 | 0.222 | 0.000 | -0.915 |
| 131.8 | Ag | 2.242 | 2.116 | 2.473 | 0.000 | 0.660 | 0.000 |
| 142.7 | Bg | 0.000 | 0.000 | 0.000 | -0.056 | 0.000 | 0.114 |
| 156.4 | Ag | -0.017 | -0.108 | -0.034 | 0.000 | -0.126 | 0.000 |
| 156.6 | Bg | 0.000 | 0.000 | 0.000 | 0.062 | 0.000 | -0.105 |
| 163.9 | Ag | -0.677 | -0.473 | -0.546 | 0.000 | 0.151 | 0.000 |
| 169.0 | Bg | 0.000 | 0.000 | 0.000 | -0.155 | 0.000 | 0.066 |
| 170.1 | Ag | -1.690 | -1.137 | -1.420 | 0.000 | -0.007 | 0.000 |
| 176.3 | Bg | 0.000 | 0.000 | 0.000 | 0.021 | 0.000 | -0.286 |
| 180.5 | Ag | -0.210 | 0.404 | 0.557 | 0.000 | 0.239 | 0.000 |
| 186.9 | Bg | 0.000 | 0.000 | 0.000 | -0.042 | 0.000 | -0.126 |
| 191.3 | Ag | 0.957 | -0.317 | 0.098 | 0.000 | 0.559 | 0.000 |
| 195.8 | Bg | 0.000 | 0.000 | 0.000 | 0.009 | 0.000 | 0.664 |
| 196.3 | Ag | 0.239 | -0.386 | 1.078 | 0.000 | 0.084 | 0.000 |
| 467.2 | Bg | 0.000 | 0.000 | 0.000 | -0.399 | 0.000 | 0.210 |
| 812.9 | Ag | -3.034 | -1.939 | -2.508 | 0.000 | -1.278 | 0.000 |
| 1756.2 | Bg | 0.000 | 0.000 | 0.000 | -2.912 | 0.000 | -3.074 |

## The lines of a powder

A powder sees only a tensor's mean a and its anisotropy γ, summed in squares over any partners. The activity, here for each primitive cell, is 45a² + 7γ², and the depolarisation ratio is 3γ²/(45a² + 4γ²), which is 0.75 unless the mode keeps the whole symmetry. For the strongest line, at 64 cm⁻¹ (Ag), a² = 0.1119 and γ² = 9.3324 Å⁴/amu, so 45a² + 7γ² = 70.36. A line's area is the activity times (ν₀ − ν)⁴ (n + 1)/ν, where ν₀ is the laser's 18,797 cm⁻¹ and n is the mode's occupation, here 2.761 at 300 K. As the share of the light that is sent straight back, this line's is 346 × 10⁻⁹ per cm and steradian.

| cm⁻¹ | Symmetry | a² | γ² | Activity (Å⁴/amu) | Depolarisation | Area (strongest = 100) | Kinetic energy and motion |
| --- | --- | --- | --- | --- | --- | --- | --- |
| 20.4 | Bg | 0 | 0.0093 | 0.0649 | 0.75 | 0.8 | I 91% |
| 22.3 | Ag | 0.0001 | 0.0313 | 0.222 | 0.73 | 2.4 | I 78%, Zn 22% |
| 23.3 | Bg | 0 | 0.193 | 1.35 | 0.75 | 13.4 | I 77%, Zn 23% |
| 30.7 | Ag | 0.0001 | 0.155 | 1.09 | 0.75 | 6.4 | I 83%, Zn 17% |
| 32.8 | Bg | 0 | 0.113 | 0.791 | 0.75 | 4.1 | I 72%, Zn 28% |
| 35.6 | Bg | 0 | 0.552 | 3.86 | 0.75 | 16.9 | I 84%, Zn 16% |
| 36.2 | Ag | 0.0225 | 0.436 | 4.07 | 0.47 | 17.2 | I 99% |
| 42.2 | Bg | 0 | 0.0807 | 0.565 | 0.75 | 1.8 | I 96% |
| 43.7 | Ag | 0.0218 | 1.34 | 10.3 | 0.63 | 30.6 | I 74%, Zn 26% |
| 50.8 | Bg | 0 | 0.881 | 6.16 | 0.75 | 13.7 | I 80%, Zn 20% |
| 51.5 | Ag | 0.107 | 1.83 | 17.6 | 0.45 | 38.1 | I 76%, Zn 24% |
| 54.7 | Bg | 0 | 2.49 | 17.4 | 0.75 | 33.6 | I 65%, Zn 35% |
| 55.3 | Ag | 0 | 0.295 | 2.07 | 0.75 | 3.9 | I 71%, Zn 29% |
| 64.4 | Ag | 0.112 | 9.33 | 70.4 | 0.66 | 100.0 | I 88% |
| 64.6 | Bg | 0 | 1.79 | 12.5 | 0.75 | 17.7 | I 77%, Zn 23% |
| 65.3 | Bg | 0 | 0.198 | 1.39 | 0.75 | 1.9 | I 61%, Zn 39% |
| 73.2 | Bg | 0 | 1.13 | 7.89 | 0.75 | 8.8 | I 74%, Zn 26% |
| 77.3 | Ag | 0.265 | 1.20 | 20.4 | 0.22 | 20.7 | I 79%, Zn 21% |
| 89.0 | Ag | 1.78 | 0.354 | 82.7 | 0.01 | 64.8 | I 67%, Zn 32% |
| 131.7 | Bg | 0 | 2.66 | 18.6 | 0.75 | 7.2 | I 96% |
| 131.8 | Ag | 5.19 | 1.40 | 243 | 0.02 | 94.5 | I 97% |
| 142.7 | Bg | 0 | 0.0486 | 0.340 | 0.75 | 0.1 | I 62%, Zn 38%; stretches Zn–I |
| 156.4 | Ag | 0.0028 | 0.0545 | 0.509 | 0.47 | 0.1 | Zn 62%, I 38%; stretches Zn–I |
| 156.6 | Bg | 0 | 0.0444 | 0.311 | 0.75 | 0.1 | Zn 64%, I 36%; stretches Zn–I |
| 163.9 | Ag | 0.320 | 0.100 | 15.1 | 0.02 | 4.0 | Zn 62%, I 38%; stretches Zn–I |
| 169.0 | Bg | 0 | 0.0853 | 0.597 | 0.75 | 0.2 | Zn 61%, I 39%; stretches Zn–I |
| 170.1 | Ag | 2.00 | 0.229 | 91.8 | 0.01 | 23.0 | Zn 61%, I 38%; bends Zn₂H groups |
| 176.3 | Bg | 0 | 0.247 | 1.73 | 0.75 | 0.4 | Zn 75%, I 25%; stretches Zn–I |
| 180.5 | Ag | 0.0626 | 0.666 | 7.48 | 0.36 | 1.7 | Zn 76%, I 24%; stretches Zn–I |
| 186.9 | Bg | 0 | 0.0529 | 0.370 | 0.75 | 0.1 | Zn 67%, I 33%; stretches Zn–I |
| 191.3 | Ag | 0.0604 | 2.20 | 18.1 | 0.57 | 3.7 | Zn 76%, I 24%; stretches Zn–I |
| 195.8 | Bg | 0 | 1.32 | 9.26 | 0.75 | 1.8 | Zn 70%, I 30%; stretches Zn–I |
| 196.3 | Ag | 0.0965 | 1.64 | 15.8 | 0.45 | 3.1 | Zn 74%, I 26%; stretches Zn–I |
| 467.2 | Bg | 0 | 0.610 | 4.27 | 0.75 | 0.2 | H 99%; turns Zn₂H groups |
| 812.9 | Ag | 6.22 | 5.80 | 320 | 0.06 | 8.3 | H 97%; stretches Zn–H symmetrically |
| 1756.2 | Bg | 0 | 53.8 | 376 | 0.75 | 3.6 | H 99%; stretches Zn–H out of phase |

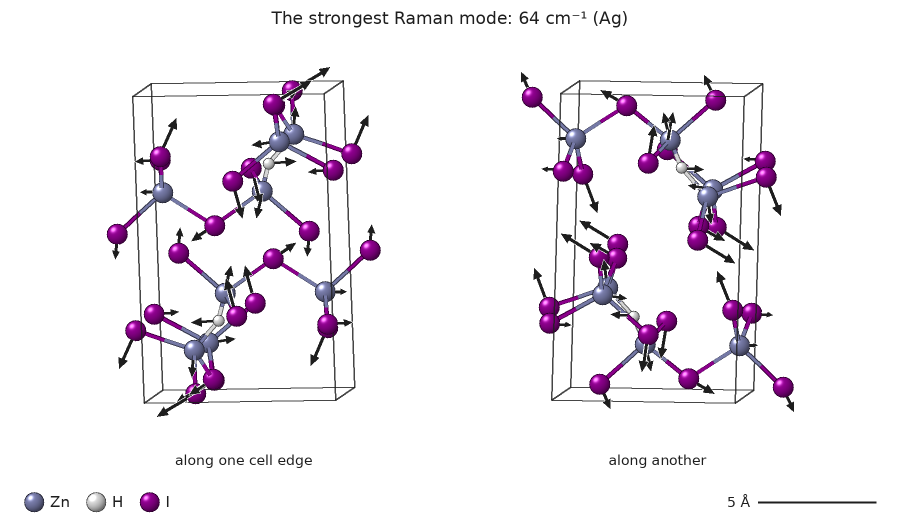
The strongest Raman mode of polymorph S24 of Zn4HI7, at 64 cm⁻¹ (Ag). Its kinetic energy and motion: I 88%. The arrows give the atoms' displacements, much enlarged and seen along two edges of the cell. Those under 15% of the largest are left out.

With each line a Lorentzian of 6 cm⁻¹, an assumed width, the spectrum's peaks are as follows, in % of the tallest.

| cm⁻¹ | Height |
| --- | --- |
| 24 | 16.7 |
| 36 | 36.3 |
| 44 | 38.7 |
| 52 | 63.1 |
| 64 | 100.0 |
| 77 | 28.1 |
| 89 | 53.7 |
| 132 | 79.3 |
| 170 | 19.5 |
| 192 | 4.9 |
| 196 | 5.3 |
| 467 | 0.2 |
| 813 | 6.4 |
| 1756 | 2.8 |

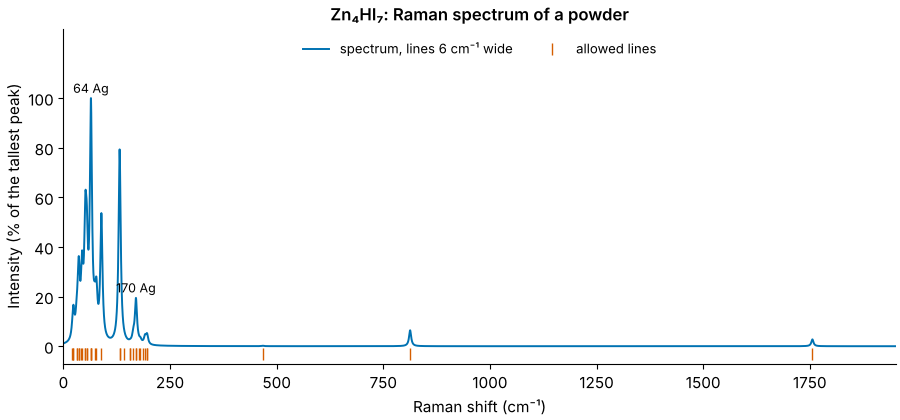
The Stokes Raman spectrum of a powder of polymorph S24 of Zn4HI7, for a laser at 532 nm and 300 K, with resonance left out, with an assumed width of 6 cm⁻¹. The ticks mark every real line that symmetry allows.

## Error bars

Strong modes were repeated from a mesh of 4×4×2, which returned:

| cm⁻¹ | Symmetry | Q | At +Q | At −Q |
| --- | --- | --- | --- | --- |
| 131.8 | Ag | 0.9098 | 3.928355 4.074451 3.754594 0.000000 -0.055455 0.000000 | 3.867471 4.016407 3.688405 0.000000 -0.073051 0.000000 |
| 54.7 | Bg | 1.1564 | 3.896672 4.044328 3.721036 0.015496 -0.064780 -0.001201 | 3.896672 4.044328 3.721036 -0.015496 -0.064780 0.001201 |

For the mode at 132 cm⁻¹ (Ag), the tensor above, which is averaged over the symmetry, has a summed square of 16.49 Å⁴/amu. Times (8πQ/V)², with V = 854.55 Å³, that is 0.01181 for the change in ε∞. The repeat gives 0.01208, which differs by 3%, rounded up. For the mode at 55 cm⁻¹ (Bg), the tensor above, which is averaged over the symmetry, has a summed square of 1.658 Å⁴/amu. Times (8πQ/V)², with V = 854.55 Å³, that is 0.001918 for the change in ε∞. The repeat gives 0.001933, which differs by 1%, rounded up. The areas are uncertain by about as much.

The error bars are numerical, and rounded up. They leave out the functional's own error, which is usually the larger, and all effects of temperature.

```
Our DFT code, r²SCAN, ε∞ of a frozen mode: 24 atoms (C2/c at rest), 3×3×2 k-points, 500 eV, 8.6 min (median of 64 runs) on 16 CPU threads (Intel(R) Xeon(R) Processor @ 2.30GHz)
Our DFT code, r²SCAN, ε∞ of a frozen mode: 24 atoms (C2/c at rest), 3×3×2 k-points, 500 eV, 7.8 min (median of 2 runs) on 16 CPU threads (Intel(R) Xeon(R) Processor)
Our DFT code, r²SCAN, ε∞ of a frozen mode: 24 atoms (C2/c at rest), 3×3×2 k-points, 500 eV, 17.8 min (median of 6 runs) on 16 CPU threads (Intel(R) Xeon(R) Processor @ 2.50GHz)
Our DFT code, r²SCAN, ε∞ of a frozen mode, from a finer mesh: 24 atoms (C2/c at rest), 4×4×2 k-points, 500 eV, 18.7 min (median of 4 runs) on 16 CPU threads (Intel(R) Xeon(R) Processor @ 2.30GHz)
```

## Limits

The polarisability is the static one. Widths are assumed, and overtones and longitudinal lines are left out.
